# The orderings of BaEuZnBr6 on framework F4

The nominal charges in BaEuZnBr6 are Ba +2, Eu +2, Zn +2 and Br -1. This lists ways in which its elements can be arranged on one framework, each relaxed, atoms and cell together. These energies come from a learned interatomic potential, not from DFT, and are for static structures at zero pressure.

Framework F4 was taken from state S2382. In its cell of 54 atoms, Ba and Eu share sites, which gives 924 arrangements. With the shared sites taken as alike it has space group P1, and 1 symmetry operations map the cell on itself. Symmetry leaves 924 distinct ones, and all were relaxed. In 9 the atoms left the framework as they relaxed.

The mean cell, in Å and degrees: a 11.130, b 11.322, c 15.206, α 94.0, β 86.3, γ 72.5
Its other atoms, in fractional coordinates:
Zn 0.099 0.276 0.912
Zn 0.599 0.810 0.929
Zn 0.201 0.304 0.573
Zn 0.701 0.042 0.601
Zn 0.799 0.148 0.197
Zn 0.294 0.589 0.247
Br 0.125 0.283 0.066
Br 0.068 0.801 0.922
Br 0.882 0.669 0.092
Br 0.645 0.277 0.911
Br 0.668 0.972 0.016
Br 0.573 0.655 0.020
Br 0.378 0.617 0.803
Br 0.914 0.445 0.894
Br 0.388 0.952 0.919
Br 0.080 0.101 0.825
Br 0.756 0.754 0.807
Br 0.289 0.323 0.851
Br 0.003 0.388 0.659
Br 0.295 0.464 0.609
Br 0.836 0.151 0.675
Br 0.308 0.094 0.598
Br 0.564 0.057 0.738
Br 0.055 0.812 0.688
Br 0.021 0.990 0.450
Br 0.660 0.498 0.610
Br 0.784 0.829 0.557
Br 0.167 0.283 0.419
Br 0.614 0.202 0.508
Br 0.903 0.537 0.446
Br 0.335 0.778 0.528
Br 0.604 0.293 0.167
Br 0.373 0.500 0.373
Br 0.902 0.272 0.279
Br 0.822 0.956 0.255
Br 0.065 0.662 0.286
Br 0.309 0.520 0.093
Br 0.649 0.584 0.258
Br 0.566 0.912 0.387
Br 0.926 0.094 0.053
Br 0.383 0.087 0.203
Br 0.312 0.803 0.230
The shared sites:
1 0.838 0.003 0.849
2 0.101 0.573 0.791
3 0.539 0.346 0.724
4 0.305 0.880 0.733
5 0.879 0.282 0.495
6 0.083 0.701 0.487
7 0.619 0.658 0.455
8 0.284 0.003 0.393
9 0.611 0.837 0.184
10 0.810 0.424 0.092
11 0.065 0.816 0.123
12 0.424 0.221 0.036

Each line gives the elements on the shared sites in that order, the space group before relaxing if it isn't P1, the number of arrangements that symmetry makes the same as this one, the relaxed volume in Å³/atom, and the energy in meV per atom above the lowest state of BaEuZnBr6 that the search found. These are the 100 lowest of the 924, in no order.

Ba Eu Eu Ba Eu Ba Eu Eu Eu Ba Ba Ba, ×1, 33.42, +55.8
Ba Ba Eu Eu Ba Ba Eu Eu Eu Ba Eu Ba, ×1, 33.68, +56.2
Eu Ba Ba Eu Ba Ba Eu Eu Eu Ba Ba Eu, ×1, 33.54, +57.9
Ba Eu Eu Ba Ba Ba Eu Eu Ba Ba Eu Eu, ×1, 33.06, +55.8
Ba Ba Eu Eu Ba Ba Eu Eu Eu Eu Ba Ba, ×1, 33.84, +57.3
Eu Eu Eu Ba Ba Ba Eu Ba Eu Ba Ba Eu, ×1, 33.36, +55.5
Eu Eu Ba Ba Ba Eu Eu Eu Eu Ba Ba Ba, ×1, 33.50, +57.4
Ba Eu Ba Eu Ba Ba Eu Ba Eu Eu Eu Ba, ×1, 33.39, +57.4
Eu Ba Ba Ba Eu Eu Eu Eu Eu Ba Ba Ba, ×1, 33.57, +57.9
Ba Ba Eu Ba Ba Ba Eu Eu Eu Eu Eu Ba, ×1, 33.71, +56.8
Eu Ba Ba Ba Ba Ba Eu Eu Eu Ba Eu Eu, ×1, 33.40, +57.0
Ba Eu Eu Eu Eu Ba Eu Ba Eu Ba Ba Ba, ×1, 33.62, +57.5
Ba Ba Ba Ba Ba Eu Eu Eu Eu Ba Eu Eu, ×1, 33.41, +57.0
Ba Eu Ba Eu Ba Ba Eu Eu Eu Ba Eu Ba, ×1, 33.62, +55.1
Ba Ba Ba Eu Eu Ba Eu Eu Eu Ba Eu Ba, ×1, 33.70, +55.2
Ba Eu Eu Ba Ba Eu Eu Ba Eu Ba Ba Eu, ×1, 33.25, +56.9
Ba Eu Eu Ba Eu Ba Eu Ba Eu Ba Eu Ba, ×1, 33.24, +55.1
Ba Ba Ba Eu Ba Eu Eu Eu Eu Ba Ba Eu, ×1, 33.56, +57.9
Ba Eu Ba Ba Eu Ba Eu Eu Ba Ba Eu Eu, ×1, 33.12, +57.6
Ba Eu Ba Ba Ba Ba Eu Eu Eu Eu Eu Ba, ×1, 33.28, +54.7
Ba Eu Ba Ba Eu Ba Ba Eu Eu Eu Eu Ba, ×1, 33.70, +56.7
Ba Eu Eu Ba Eu Ba Eu Ba Eu Eu Ba Ba, ×1, 33.20, +57.8
Ba Ba Ba Ba Eu Ba Eu Eu Eu Eu Eu Ba, ×1, 33.74, +57.4
Ba Eu Ba Ba Eu Eu Eu Eu Eu Ba Ba Ba, ×1, 33.53, +56.3
Ba Eu Eu Ba Eu Ba Eu Ba Eu Ba Ba Eu, ×1, 33.12, +55.1
Ba Ba Ba Eu Ba Eu Eu Eu Eu Ba Eu Ba, ×1, 33.68, +56.4
Ba Eu Ba Ba Ba Ba Eu Eu Eu Ba Eu Eu, ×1, 33.21, +53.6
Ba Ba Ba Eu Eu Ba Eu Eu Eu Ba Ba Eu, ×1, 33.51, +57.0
Ba Ba Ba Ba Eu Ba Eu Eu Eu Ba Eu Eu, ×1, 33.42, +55.8
Ba Eu Ba Eu Ba Ba Eu Eu Eu Ba Ba Eu, ×1, 33.27, +55.1
Eu Ba Eu Ba Eu Ba Eu Eu Eu Ba Ba Ba, ×1, 33.52, +57.6
Ba Ba Ba Ba Eu Eu Ba Eu Eu Eu Eu Ba, ×1, 33.47, +57.3
Ba Ba Ba Ba Ba Eu Eu Eu Eu Eu Eu Ba, ×1, 33.68, +57.8
Eu Eu Ba Ba Eu Ba Eu Ba Eu Ba Eu Ba, ×1, 33.36, +57.9
Ba Eu Ba Ba Ba Ba Eu Eu Eu Eu Ba Eu, ×1, 33.03, +56.3
Eu Eu Eu Ba Ba Ba Eu Eu Eu Ba Ba Ba, ×1, 33.45, +57.0
Ba Eu Eu Ba Ba Eu Eu Eu Eu Ba Ba Ba, ×1, 33.44, +56.1
Eu Eu Eu Ba Ba Ba Eu Ba Eu Eu Ba Ba, ×1, 33.65, +57.8
Ba Ba Eu Eu Ba Ba Eu Eu Eu Ba Ba Eu, ×1, 33.50, +57.2
Eu Ba Ba Ba Ba Ba Eu Eu Eu Eu Eu Ba, ×1, 33.76, +57.7
Ba Ba Eu Ba Ba Ba Eu Eu Eu Ba Eu Eu, ×1, 33.37, +56.5
Eu Ba Ba Ba Eu Ba Ba Eu Eu Eu Eu Ba, ×1, 33.65, +57.2
Ba Eu Ba Eu Ba Ba Eu Ba Eu Ba Eu Eu, ×1, 33.29, +56.9
Ba Ba Eu Ba Eu Eu Eu Eu Eu Ba Ba Ba, ×1, 33.60, +57.3
Ba Ba Eu Ba Ba Ba Eu Eu Eu Eu Ba Eu, ×1, 33.43, +57.3
Ba Eu Ba Ba Ba Ba Eu Ba Eu Eu Eu Eu, ×1, 32.97, +57.3
Eu Eu Eu Ba Ba Ba Eu Ba Eu Ba Eu Ba, ×1, 33.27, +57.5
Eu Eu Ba Ba Eu Ba Eu Eu Eu Ba Ba Ba, ×1, 33.37, +56.2
Eu Ba Ba Eu Ba Ba Eu Eu Eu Ba Eu Ba, ×1, 33.65, +56.7
Eu Ba Eu Ba Ba Ba Eu Eu Eu Ba Eu Ba, ×1, 33.51, +57.2
Eu Ba Eu Eu Ba Ba Eu Eu Eu Ba Ba Ba, ×1, 33.59, +57.8
Ba Eu Ba Ba Eu Eu Ba Eu Eu Eu Ba Ba, ×1, 33.19, +56.1
Ba Eu Ba Ba Ba Eu Eu Eu Eu Eu Ba Ba, ×1, 33.59, +57.7
Ba Eu Eu Ba Ba Ba Eu Ba Eu Eu Ba Eu, ×1, 33.10, +57.5
Eu Eu Eu Ba Ba Ba Eu Eu Ba Ba Ba Eu, ×1, 33.25, +56.9
Ba Eu Ba Ba Eu Ba Eu Eu Eu Ba Ba Eu, ×1, 33.20, +54.4
Ba Eu Eu Ba Eu Eu Eu Ba Eu Ba Ba Ba, ×1, 33.52, +56.7
Ba Ba Ba Eu Ba Ba Eu Eu Eu Ba Eu Eu, ×1, 33.53, +56.2
Ba Eu Ba Ba Ba Eu Eu Eu Eu Ba Eu Ba, ×1, 33.48, +55.5
Ba Ba Ba Eu Eu Eu Eu Eu Eu Ba Ba Ba, ×1, 33.70, +56.9
Ba Eu Eu Ba Ba Ba Eu Ba Eu Ba Eu Eu, ×1, 33.17, +53.7
Ba Ba Ba Ba Eu Eu Eu Eu Eu Ba Eu Ba, ×1, 33.56, +56.4
Ba Eu Eu Eu Ba Ba Eu Ba Eu Ba Ba Eu, ×1, 33.35, +57.6
Ba Eu Ba Eu Ba Eu Eu Eu Eu Ba Ba Ba, ×1, 33.66, +56.4
Eu Ba Eu Ba Ba Ba Eu Eu Eu Eu Ba Ba, ×1, 33.62, +57.0
Ba Ba Eu Ba Ba Eu Eu Eu Eu Eu Ba Ba, ×1, 33.60, +57.4
Eu Ba Ba Ba Eu Ba Eu Eu Eu Ba Eu Ba, ×1, 33.53, +56.7
Eu Eu Ba Eu Ba Ba Eu Eu Eu Ba Ba Ba, ×1, 33.58, +56.9
Eu Eu Ba Ba Ba Ba Eu Eu Eu Ba Eu Ba, ×1, 33.48, +56.3
Eu Ba Ba Eu Eu Ba Eu Eu Eu Ba Ba Ba, ×1, 33.61, +57.4
Eu Eu Ba Ba Ba Ba Eu Eu Eu Eu Ba Ba, ×1, 33.30, +57.6
Ba Eu Eu Ba Ba Ba Eu Eu Eu Ba Ba Eu, ×1, 33.16, +53.0
Ba Ba Eu Eu Ba Eu Eu Eu Eu Ba Ba Ba, ×1, 33.68, +57.6
Ba Eu Ba Ba Eu Ba Eu Ba Eu Ba Eu Eu, ×1, 33.23, +56.6
Eu Eu Eu Ba Ba Ba Eu Ba Ba Ba Eu Eu, ×1, 33.19, +57.9
Ba Ba Eu Ba Ba Eu Eu Eu Eu Ba Eu Ba, ×1, 33.52, +57.1
Ba Ba Eu Ba Eu Ba Eu Eu Eu Ba Ba Eu, ×1, 33.34, +56.9
Eu Ba Ba Eu Ba Eu Eu Eu Eu Ba Ba Ba, ×1, 33.67, +57.7
Ba Eu Eu Ba Ba Ba Eu Eu Eu Eu Ba Ba, ×1, 33.55, +56.7
Ba Eu Eu Ba Eu Ba Eu Eu Ba Ba Ba Eu, ×1, 33.00, +55.0
Eu Eu Ba Ba Ba Ba Eu Eu Eu Ba Ba Eu, ×1, 33.19, +55.9
Ba Ba Eu Ba Eu Ba Eu Eu Eu Eu Ba Ba, ×1, 33.62, +56.9
Eu Ba Ba Ba Eu Ba Eu Eu Eu Ba Ba Eu, ×1, 33.38, +57.7
Eu Ba Ba Ba Ba Eu Eu Eu Eu Ba Eu Ba, ×1, 33.53, +57.4
Ba Ba Eu Ba Eu Ba Eu Eu Eu Ba Eu Ba, ×1, 33.55, +55.9
Ba Eu Eu Eu Ba Ba Eu Eu Eu Ba Ba Ba, ×1, 33.56, +56.0
Ba Eu Ba Eu Eu Ba Eu Ba Eu Ba Eu Ba, ×1, 33.63, +57.1
Ba Eu Eu Ba Ba Ba Eu Eu Eu Ba Eu Ba, ×1, 33.24, +52.4
Ba Eu Ba Ba Ba Eu Eu Ba Eu Ba Eu Eu, ×1, 33.19, +57.5
Ba Ba Eu Eu Eu Ba Eu Eu Eu Ba Ba Ba, ×1, 33.70, +56.4
Ba Eu Eu Ba Ba Ba Eu Ba Eu Eu Eu Ba, ×1, 33.25, +55.5
Eu Eu Eu Ba Ba Ba Ba Eu Eu Ba Ba Eu, ×1, 33.41, +57.5
Eu Eu Ba Ba Ba Ba Eu Ba Eu Ba Eu Eu, ×1, 33.14, +57.4
Ba Eu Eu Ba Eu Ba Eu Ba Ba Ba Eu Eu, ×1, 33.01, +57.5
Eu Ba Eu Ba Ba Ba Eu Eu Eu Ba Ba Eu, ×1, 33.35, +57.7
Ba Eu Ba Eu Eu Ba Eu Eu Eu Ba Ba Ba, ×1, 33.62, +55.9
Ba Ba Ba Ba Eu Eu Eu Eu Eu Ba Ba Eu, ×1, 33.46, +57.7
Ba Eu Eu Eu Ba Ba Eu Ba Eu Ba Eu Ba, ×1, 33.51, +56.9
Ba Eu Ba Ba Ba Eu Eu Eu Eu Ba Ba Eu, ×1, 33.40, +56.3
Ba Eu Ba Ba Eu Ba Eu Eu Eu Ba Eu Ba, ×1, 33.51, +55.1

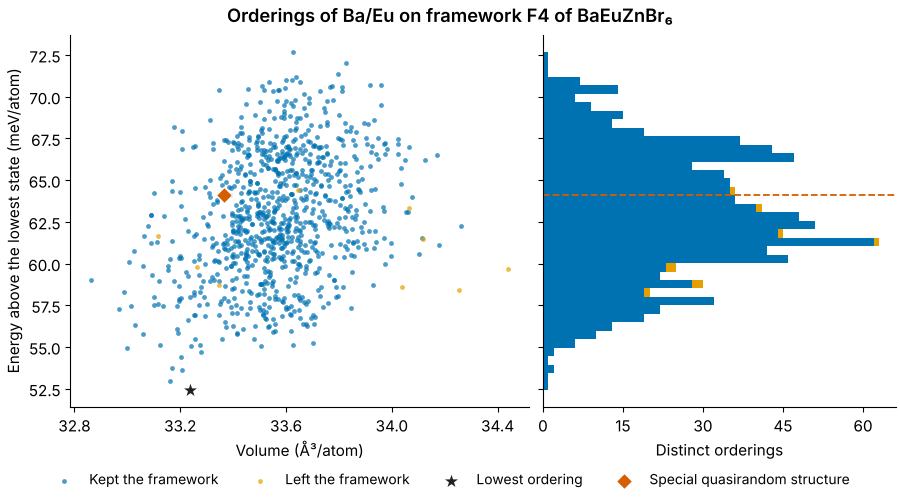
The 924 distinct orderings of Ba/Eu in the 54-atom cell of framework F4 lie from +52.4 to +72.7 meV/atom once relaxed. The special quasirandom structure lies at +64.1. The mean over all arrangements is +62.8. In 9 the atoms left the framework.
